# The orderings of Mn2NiHgO6 on framework F3

The nominal charges in Mn2NiHgO6 are Mn +4, Ni +2, Hg +2 and O -2. This lists ways in which its elements can be arranged on one framework, each relaxed, atoms and cell together. These energies come from a learned interatomic potential, not from DFT, and are for static structures at zero pressure.

Framework F3 was taken from state S11. In its cell of 30 atoms, Mn and Ni share sites, which gives 84 arrangements. With the shared sites taken as alike it has space group C2/m, and 4 symmetry operations map the cell on itself. Symmetry leaves 27 distinct ones, and all were relaxed. In 2 the atoms left the framework as they relaxed.

The mean cell, in Å and degrees: a 5.016, b 5.019, c 17.441, α 93.8, β 97.6, γ 60.0
Its other atoms, in fractional coordinates:
Hg 0.431 0.002 0.333
Hg 0.997 0.001 0.000
Hg 0.570 0.997 0.667
O 0.243 0.671 0.226
O 0.548 0.006 0.227
O 0.908 0.340 0.226
O 0.848 0.675 0.111
O 0.179 0.005 0.107
O 0.517 0.336 0.111
O 0.816 0.998 0.893
O 0.485 0.665 0.889
O 0.091 0.661 0.774
O 0.753 0.339 0.775
O 0.453 0.999 0.773
O 0.151 0.333 0.889
O 0.366 0.666 0.557
O 0.683 0.995 0.560
O 0.031 0.329 0.557
O 0.968 0.665 0.443
O 0.323 0.992 0.440
O 0.638 0.326 0.443
The shared sites:
1 0.876 0.006 0.172
2 0.200 0.353 0.166
3 0.547 0.658 0.166
4 0.123 0.999 0.828
5 0.452 0.347 0.834
6 0.799 0.651 0.834
7 0.002 0.995 0.500
8 0.328 0.342 0.500
9 0.676 0.647 0.500

Each line gives the elements on the shared sites in that order, the space group before relaxing if it isn't P1, the number of arrangements that symmetry makes the same as this one, the relaxed volume in Å³/atom, and the energy in meV per atom above the lowest state of Mn2NiHgO6 that the search found. 

Mn Mn Mn Mn Mn Mn Ni Ni Ni, C2/m, ×1, 12.84, +99.2
Mn Mn Ni Mn Mn Ni Mn Mn Ni, C2, ×2, 12.46, +25.8
Mn Ni Ni Mn Mn Mn Ni Mn Mn, Cm, ×2, 12.61, +60.9
Ni Mn Mn Mn Mn Mn Ni Mn Ni, ×4, 12.63, +54.1
Ni Ni Mn Mn Mn Ni Mn Mn Mn, ×4, 12.61, +56.8
Ni Ni Ni Mn Mn Mn Mn Mn Mn, ×2, 12.88, +98.5
Ni Mn Mn Mn Mn Mn Mn Ni Ni, ×2, 12.85, +55.9, left the framework
Ni Mn Ni Ni Mn Mn Mn Mn Mn, ×4, 12.65, +52.6
Mn Ni Mn Mn Mn Ni Ni Mn Mn, P-1, ×2, 12.47, +18.3
Mn Ni Mn Ni Mn Mn Mn Mn Ni, ×4, 12.44, +20.4
Ni Mn Ni Mn Mn Ni Mn Mn Mn, ×4, 12.65, +58.0
Mn Ni Mn Mn Mn Ni Mn Mn Ni, ×4, 12.26, +21.0
Mn Ni Ni Mn Mn Mn Mn Mn Ni, ×4, 12.70, +54.9, left the framework
Mn Mn Ni Mn Mn Ni Ni Mn Mn, C2, ×2, 12.52, +18.5
Mn Mn Ni Mn Mn Mn Mn Ni Ni, ×4, 12.49, +69.5
Ni Mn Ni Mn Mn Mn Mn Mn Ni, ×4, 12.65, +63.8
Ni Mn Mn Ni Mn Mn Ni Mn Mn, C2, ×1, 12.47, +8.3
Ni Mn Mn Mn Mn Ni Mn Mn Ni, ×4, 12.46, +20.7
Mn Mn Ni Mn Mn Mn Ni Mn Ni, ×4, 12.62, +57.8
Mn Ni Ni Mn Mn Ni Mn Mn Mn, ×4, 12.61, +58.2
Ni Ni Mn Mn Mn Mn Mn Mn Ni, ×4, 12.64, +63.8
Ni Mn Mn Mn Mn Ni Ni Mn Mn, ×4, 12.51, +13.5
Ni Mn Mn Ni Mn Mn Mn Mn Ni, C2, ×2, 12.44, +15.3
Mn Ni Ni Ni Mn Mn Mn Mn Mn, Cm, ×2, 12.70, +54.6
Mn Ni Mn Mn Mn Mn Ni Mn Ni, ×4, 12.61, +57.7
Ni Mn Ni Mn Mn Mn Ni Mn Mn, ×4, 12.66, +53.0
Mn Ni Mn Mn Ni Mn Mn Mn Ni, C2, ×2, 12.44, +25.5

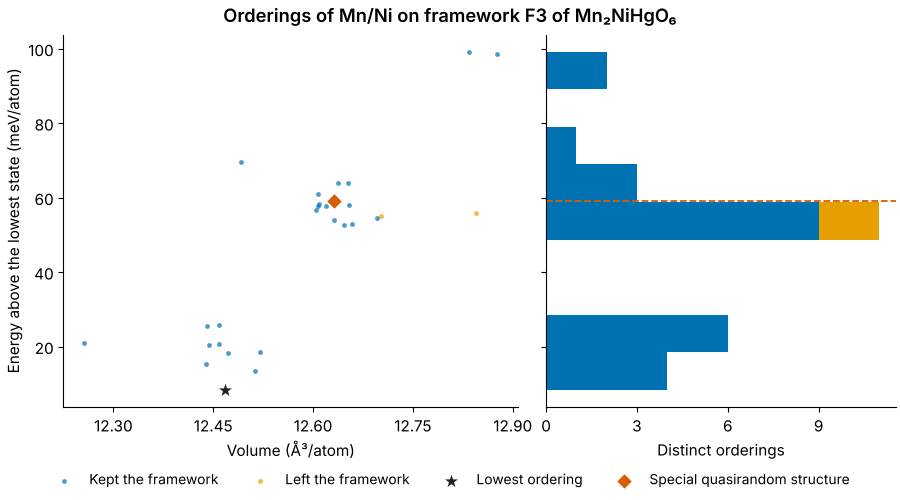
The 27 distinct orderings of Mn/Ni in the 30-atom cell of framework F3 lie from +8.3 to +99.2 meV/atom once relaxed. The special quasirandom structure lies at +59.0. The mean over all arrangements is +47.1. In 2 the atoms left the framework.
